# Isotope shifts of the vibrations: MgGa2Ge20, polymorph F2

MgGa2Ge20 is treated as an alloy, with no charges.

## Ordering F2-1 (Cm)

It stands for 69% of the polymorph at 300 K. Its modes are its own, so what follows isn't averaged with other orderings.

The modes are from r²SCAN+rVV10, in our DFT code. The log of the vibrations tells of the occupations.

Changing an isotope changes the masses and leaves the force constants alone, so the shifts show which atoms each line belongs to. The dynamical matrix was built again from the force constants that were calculated for the vibrations at Γ, with each of the elements below in turn given another mass, and modes were paired by the overlap of their eigenvectors. A star marks a pair whose squared overlap is under 0.7, where the new mass mixes neighbouring modes and the shift means little. The masses are physical constants.

| Element | Usual mass (amu) | Substituted mass (amu) |
| --- | --- | --- |
| Mg | 24.305 | 25.983 |
| Ga | 69.723 | 70.925 |
| Ge | 72.630 | 75.921 |

| cm⁻¹ | Symmetry | Mg's share (%), and shift with ²⁶Mg (cm⁻¹) | Ga's share (%), and shift with ⁷¹Ga (cm⁻¹) | Ge's share (%), and shift with ⁷⁶Ge (cm⁻¹) |
| --- | --- | --- | --- | --- |
| 13.3 | A′ | 0, 0.00 | 1, 0.00 | 99, -0.29 |
| 13.3 | A″ | 0, 0.00 | 1, 0.00 | 99, -0.29 |
| 13.5 | A″ | 3, -0.01 | 17, -0.02 | 80, -0.24 |
| 13.5 | A′ | 3, -0.01 | 17, -0.02 | 80, -0.24 |
| 24.3 | A′ | 0, 0.00 | 1, 0.00 | 99, -0.53 |
| 25.1 | A′ | 3, -0.03 | 17, -0.04 | 80, -0.45 |
| 25.6 | A′ | 0, 0.00 | 2, 0.00 | 98, -0.55 |
| 25.6 | A″ | 0, 0.00 | 2, 0.00 | 98, -0.55 |
| 25.9 | A′ | 3, -0.03 | 17, -0.04 | 80, -0.45 |
| 25.9 | A″ | 3, -0.03 | 17, -0.04 | 80, -0.45 |
| 35.0 | A′ | 3, -0.03 | 17, -0.05 | 80, -0.62 |
| 35.0 | A″ | 3, -0.03 | 17, -0.05 | 80, -0.62 |
| 36.9 | A′ | 0, 0.00 | 1, 0.00 | 99, -0.80 |
| 36.9 | A″ | 0, 0.00 | 1, 0.00 | 99, -0.80 |
| 42.6 | A′ | 2, -0.03 | 14, -0.05 | 84, -0.78 |
| 42.6 | A″ | 2, -0.03 | 14, -0.05 | 84, -0.78 |
| 45.3 | A′ | 0, 0.00 | 1, 0.00 | 99, -0.98 |
| 45.3 | A″ | 0, 0.00 | 1, 0.00 | 99, -0.98 |
| 48.1 | A″ | 1, -0.02 | 9, -0.04 | 90, -0.95 |
| 48.1 | A′ | 1, -0.02 | 9, -0.04 | 90, -0.95 |
| 48.4 | A′ | 0, 0.00 | 4, -0.02 | 95, -1.02 |
| 49.7 | A′ | 3, -0.05 | 14, -0.06 | 83, -0.91 |
| 52.1 | A′ | 0, 0.00 | 1, 0.00 | 99, -1.14 |
| 52.1 | A″ | 0, 0.00 | 1, 0.00 | 99, -1.14 |
| 53.0 | A″ | 1, -0.01 | 5, -0.02 | 94, -1.10 |
| 53.0 | A′ | 1, -0.01 | 5, -0.02 | 94, -1.10 |
| 56.5 | A″ | 1, -0.01 | 7, -0.03 | 93, -1.16 |
| 56.5 | A′ | 1, -0.01 | 7, -0.03 | 93, -1.16 |
| 56.8 | A′ | 0, 0.00 | 1, 0.00 | 99, -1.23 |
| 56.8 | A″ | 0, 0.00 | 1, 0.00 | 99, -1.23 |
| 58.7 | A″ | 1, -0.01 | 4, -0.02 | 96, -1.24 |
| 58.7 | A′ | 1, -0.01 | 4, -0.02 | 96, -1.24 |
| 59.2 | A″ | 0, 0.00 | 1, -0.01 | 99, -1.28 |
| 59.2 | A′ | 0, 0.00 | 1, -0.01 | 99, -1.28 |
| 60.2 | A″ | 3, -0.07 | 22, -0.11 | 75, -1.00 |
| 60.2 | A′ | 3, -0.07 | 22, -0.11 | 75, -1.00 |
| 61.3 | A′ | 0, 0.00 | 0, 0.00 | 100, -1.34 |
| 61.3 | A″ | 0, 0.00 | 0, 0.00 | 100, -1.34 |
| 61.3 | A″ | 1, -0.01 | 3, -0.02 | 96, -1.28 |
| 61.3 | A′ | 1, -0.01 | 3, -0.02 | 96, -1.28 |
| 61.7 | A″ | 0, 0.00 | 0, 0.00 | 100, -1.35 |
| 61.7 | A′ | 0, 0.00 | 0, 0.00 | 100, -1.35 |
| 61.8 | A″ | 1, -0.01 | 3, -0.02 | 96, -1.28 |
| 61.8 | A′ | 1, -0.01 | 3, -0.02 | 96, -1.28 |
| 72.1 | A′ | 0, -0.01 | 10, -0.06 | 90, -1.43 |
| 73.8 | A′ | 2, -0.05 | 11, -0.07 | 87, -1.42 |
| 75.5 | A′ | 0, 0.00 | 56, -0.36 | 44, -0.74 |
| 75.5 | A″ | 0, 0.00 | 56, -0.36 | 44, -0.74 |
| 94.4 | A′ | 0, -0.01 | 17, -0.14 | 83, -1.73 |
| 97.0 | A′ | 1, -0.04 | 7, -0.06 | 92, -1.95 |
| 114.5 | A′ | 0, 0.00 | 25, -0.24 | 75, -1.91 |
| 118.4 | A′ | 1, -0.03 | 4, -0.04 | 95, -2.48 |
| 131.3 | A′ | 0, -0.01 | 24, -0.27 | 76, -2.20 |
| 138.1 | A′ | 0, 0.00 | 3, -0.04 | 97, -2.92 |
| 146.8 | A′ | 0, -0.02 | 13, -0.16 | 87, -2.79 |
| 155.3 | A′ | 0, -0.02 | 8, -0.11 | 92, -3.12 |
| 160.0 | A′ | 0, -0.02 | 5, -0.07 | 94, -3.31 |
| 170.7 | A′ | 2, -0.15 | 13, -0.19 | 85, -3.18 |
| 173.8 | A′ | 0, -0.02 | 11, -0.16 | 89, -3.40 |
| 184.6 | A′ | 5, -0.33 | 13, -0.21 | 82, -3.34 |
| 189.0 | A′ | 0, -0.03 | 15, -0.24 | 85, -3.53 |
| 197.4 | A′ | 36, -2.48 | 47, -0.79 | 17, -0.74 |
| 197.4 | A″ | 36, -2.48 | 47, -0.79 | 17, -0.74 |
| 198.5 | A′ | 7, -0.50 | 10, -0.17 | 83, -3.64 |
| 203.3 | A′ | 0, -0.04 | 15, -0.26 | 85, -3.80 |
| 206.6 | A″ | 40, -2.94 | 45, -0.80 | 15, -0.68 |
| 206.6 | A′ | 40, -2.94 | 45, -0.80 | 15, -0.68 |
| 210.8 | A′ | 6, -0.51 | 5, -0.09 | 89, -4.13 |
| 214.4 | A′ | 0, -0.03 | 9, -0.16 | 91, -4.28 |
| 229.7 | A′ | 44, -3.53 | 1, -0.02 | 55, -2.82 |
| 239.3 | A′ | 13, -1.07 | 4, -0.09 | 83, -4.38 |
| 242.6 | A′ | 0, -0.01 | 11, -0.23 | 89, -4.76 |
| 245.8 | A″ | 0, 0.00 | 42, -0.87 | 58, -3.11 |
| 245.9 | A′ | 0, 0.00 | 42, -0.87 | 58, -3.11 |
| 248.6 | A′ | 10, -0.81 | 3, -0.06 | 87, -4.78 |
| 250.4 | A′ | 1, -0.05 | 18, -0.38 | 81, -4.49 |
| 254.5 | A′ | 3, -0.26 | 49, -1.07 | 48, -2.69 |
| 254.6 | A″ | 3, -0.26 | 49, -1.07 | 48, -2.69 |
| 257.7 | A′ | 7, -0.72 | 10, -0.25 | 83, -4.74 |
| 258.5 | A′ | 4, -0.19 | 13, -0.28 | 82, -4.69 |
| 265.2 | A′ | 7, -0.60 | 9, -0.21 | 84, -4.93 |
| 266.0 | A′ | 51, -4.23 | 11, -0.23 | 39, -2.23 |
| 266.0 | A″ | 51, -4.23 | 11, -0.23 | 39, -2.22 |
| 267.2 | A′ | 3, -0.19 | 14, -0.32 | 83, -4.87 |
| 272.6 | A′ | 5, -0.43 | 11, -0.26 | 84, -5.03 |
| 273.6 | A′ | 2, -0.13 | 11, -0.25 | 87, -5.17 |
| 275.1 | A′ | 48, -4.18 | 14, -0.33 | 38, -2.57 |
| 275.1 | A″ | 48, -4.17 | 14, -0.33 | 38, -2.58 |
| 277.7 | A′ | 3, -0.25 | 7, -0.17 | 90, -5.34 |
| 279.2 | A″ | 0, -0.01 | 0, 0.00 | 100, -6.10 |
| 279.2 | A′ | 0, -0.01 | 0, 0.00 | 100, -6.10 |
| 279.3 | A′ | 0, 0.00 | 0, 0.00 | 100, -6.11 |
| 279.3 | A″ | 0, -0.01 | 0, 0.00 | 100, -6.11 |
| 279.5 | A″ | 0, 0.00 | 0, 0.00 | 100, -6.13 |
| 279.5 | A′ | 0, 0.00 | 0, 0.00 | 100, -6.13 |
| 279.7 | A″ | 1, -0.05 | 0, -0.01 | 98, -5.77 |
| 279.8 | A′ | 1, -0.05 | 0, -0.01 | 98, -5.79* |
| 279.8 | A′ | 0, 0.00 | 0, 0.00 | 100, -6.13 |
| 279.8 | A″ | 0, 0.00 | 0, 0.00 | 100, -6.13 |
| 280.3 | A′ | 0, 0.00 | 0, 0.00 | 100, -6.09 |
| 280.3 | A″ | 0, 0.00 | 0, 0.00 | 100, -6.10 |
| 280.5 | A′ | 1, -0.10 | 8, -0.19 | 91, -5.47 |
| 280.8 | A″ | 0, 0.00 | 0, 0.00 | 100, -6.15 |
| 280.8 | A′ | 0, 0.00 | 0, 0.00 | 100, -6.15 |
| 281.4 | A′ | 0, 0.00 | 0, 0.00 | 100, -6.16 |
| 281.4 | A″ | 0, 0.00 | 0, 0.00 | 100, -6.16 |
| 281.8 | A″ | 0, 0.00 | 0, 0.00 | 100, -6.16 |
| 281.8 | A′ | 0, 0.00 | 0, 0.00 | 100, -6.16 |
| 282.4 | A′ | 0, -0.01 | 0, 0.00 | 100, -6.18 |
| 282.4 | A″ | 0, -0.01 | 0, 0.00 | 100, -6.18 |
| 283.6 | A″ | 0, 0.00 | 0, 0.00 | 100, -6.21 |
| 283.6 | A′ | 0, 0.00 | 0, 0.00 | 100, -6.21 |
| 283.7 | A′ | 1, -0.11 | 4, -0.09 | 95, -5.83 |
| 284.4 | A′ | 0, -0.01 | 0, 0.00 | 100, -6.22 |
| 284.5 | A″ | 0, -0.01 | 0, 0.00 | 100, -6.22 |
| 285.5 | A′ | 0, -0.01 | 2, -0.06 | 98, -6.09 |
| 286.1 | A″ | 0, 0.00 | 0, 0.00 | 100, -6.27 |
| 286.1 | A′ | 0, 0.00 | 0, 0.00 | 100, -6.27 |
| 286.2 | A′ | 1, -0.07 | 4, -0.09 | 95, -5.86 |
| 286.9 | A′ | 0, -0.01 | 0, 0.00 | 100, -6.28 |
| 286.9 | A″ | 0, -0.01 | 0, 0.00 | 100, -6.28 |
| 289.3 | A″ | 0, 0.00 | 0, 0.00 | 100, -6.34 |
| 289.3 | A′ | 0, 0.00 | 0, 0.00 | 100, -6.34 |
| 289.4 | A′ | 0, -0.02 | 2, -0.04 | 98, -6.18 |
| 289.7 | A′ | 0, 0.00 | 0, 0.00 | 100, -6.35 |
| 289.8 | A″ | 0, 0.00 | 0, 0.00 | 100, -6.35 |
| 291.2 | A′ | 0, -0.01 | 0, -0.01 | 100, -6.35 |
| 291.4 | A″ | 0, 0.00 | 0, 0.00 | 100, -6.39 |
| 291.4 | A′ | 0, 0.00 | 0, 0.00 | 100, -6.39 |
| 291.9 | A′ | 0, 0.00 | 0, 0.00 | 100, -6.39 |
| 291.9 | A″ | 0, 0.00 | 0, 0.00 | 100, -6.39 |
| 292.8 | A′ | 0, 0.00 | 1, -0.01 | 99, -6.37 |
| 293.3 | A′ | 0, 0.00 | 1, -0.01 | 99, -6.39 |
| 294.3 | A′ | 0, 0.00 | 0, 0.00 | 100, -6.43 |
| 340.3 | A′ | 62, -6.70 | 4, -0.11 | 34, -2.48 |

For a small change of mass, or a mode that the element dominates, and unless the mode mixes with a near one of its own symmetry, a shift is close to ω[√(1 − s(1 − m/m′)) − 1], where m and m′ are the two masses and s is the element's share of the kinetic energy. That is exact for a diatomic molecule, and for any mode to first order in the change of mass. For the mode at 340 cm⁻¹ (A′) with ²⁶Mg that is 340.3 × [√(1 − 0.618 × 0.0646) − 1] = -6.86 cm⁻¹, against -6.70 from the whole matrix. The shifts are harmonic, and leave out the change of volume and the disorder of a mixture of isotopes.

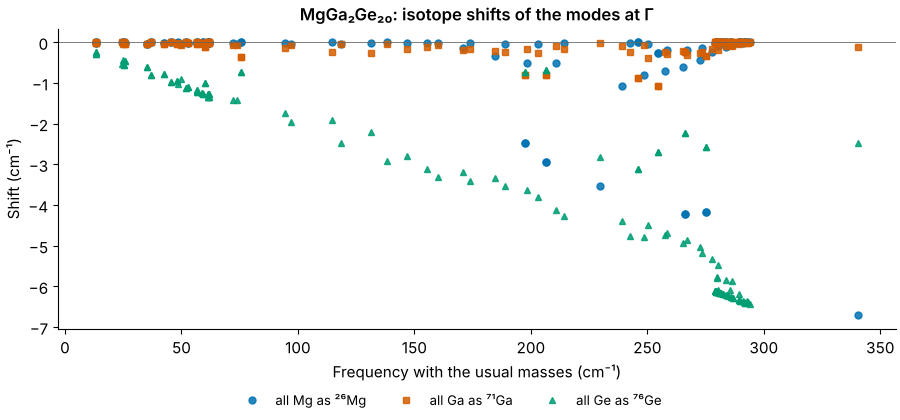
How far each real mode at Γ of ordering F2-1 (Cm) moves when all atoms of one element are given another isotope's mass.
